# The search for the structures of NaZn2AsSe

The nominal charges in NaZn2AsSe are Na +1, Zn +2, As -3 and Se -2. A search relaxed 30662 starts, in cells of up to 60 atoms, and found 2348 distinct states, numbered from the lowest. These energies come from a learned interatomic potential, not from DFT, and are for static structures at zero pressure. They are in meV per atom above the lowest state. A structure is given by its space group, its conventional cell in Å and degrees, and one atom of each site, with its Wyckoff position and fractional coordinates. Wave vectors and meshes refer to the primitive cell that was calculated, which isn't always the one printed. An atom's neighbours are those within 1.2 times the distance of its nearest, with each distance scaled by the two atoms' covalent radii, and any within the sum of those radii.

## The course of the search

Of the states, 95 lie within 5 meV/atom of the lowest, 265 within 10, 478 within 25, 992 within 50 and 1837 within 100. After the first search, 3 more lineages each began from starts of their own, and then all were merged. Before the merger the first search ended at +0.2 meV/atom, and the others at +0.2, +0.2 and +0.2. No start reached the lowest state directly: it came from changing or reordering another. Within 50 meV/atom of it, starts reached 984 states, 759 of them only once and 51 twice. By the Chao1 estimate about 5532 more in that range were missed.

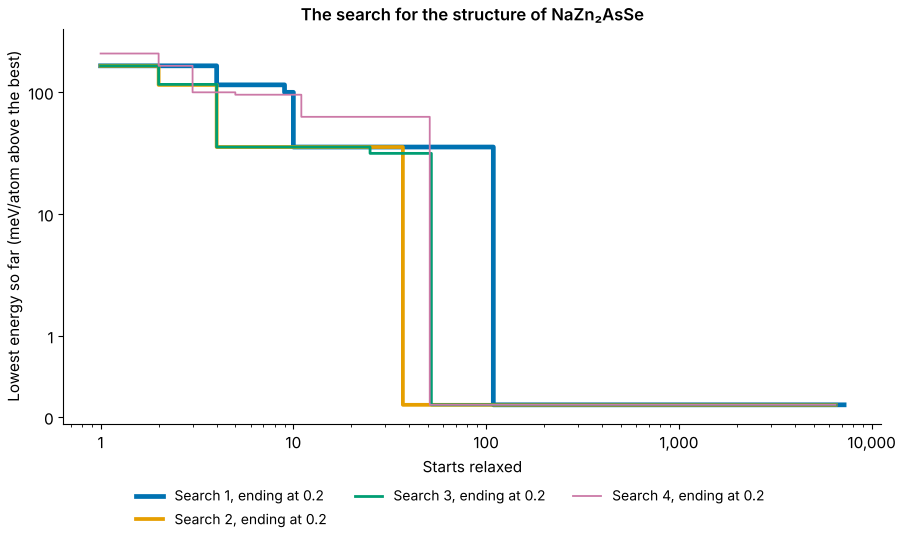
The lowest energy against the number of starts in 4 independent searches, which ended at 0.2, 0.2, 0.2 and 0.2 meV/atom above the lowest state. They were then merged, and 3,960 more starts, not shown, lowered it by 0.2 meV/atom. The energy axis is linear up to 1 meV/atom and logarithmic above.

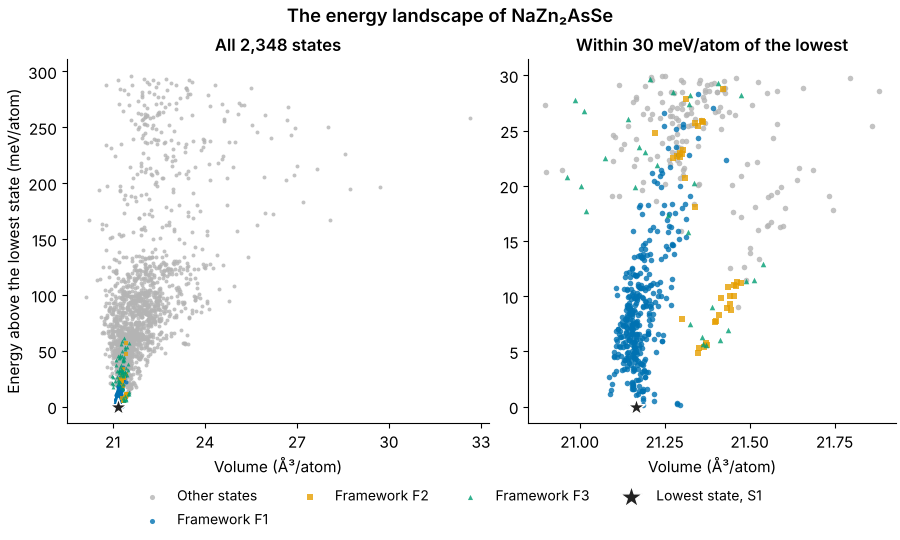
The energy and volume of the 2,348 states that the search relaxed fully, of which 582 lie within 30 meV/atom of the lowest. The lowest, S1, has space group C2/m and 21.17 Å³/atom. Only the lower starts were followed to the end, so high states are under-counted. A framework's colour marks any state that loosely matches its geometry, in a cell of any size.

## The low-lying structures

S1, with 20 atoms in the cell that was calculated:
C2/m; a 16.175, b 4.115, c 14.149, α 90.0, β 116.0, γ 90.0
Na 4i 0.750 0.500 0.129
Na 4i 0.248 0.000 0.620
Zn 4i 0.922 0.500 0.046
Zn 4i 0.088 0.000 0.709
Zn 4i 0.944 0.500 0.557
Zn 4i 0.051 0.000 0.196
As 4i 0.882 0.500 0.362
As 4i 0.120 0.000 0.896
Se 4i 0.385 0.000 0.855
Se 4i 0.120 0.000 0.390
Na has 6 As/Se at 3.00–3.08 Å; Zn has 3 or 4 As/Se at 2.42–2.81 Å.
Volume 21.17 Å³/atom. Energy 0.0 meV/atom.
By those neighbours, the Na polyhedra share edges with one another and form sheets; the Zn polyhedra share corners and edges with one another and form sheets. All the bonds between cations and anions together form a three-dimensional network.

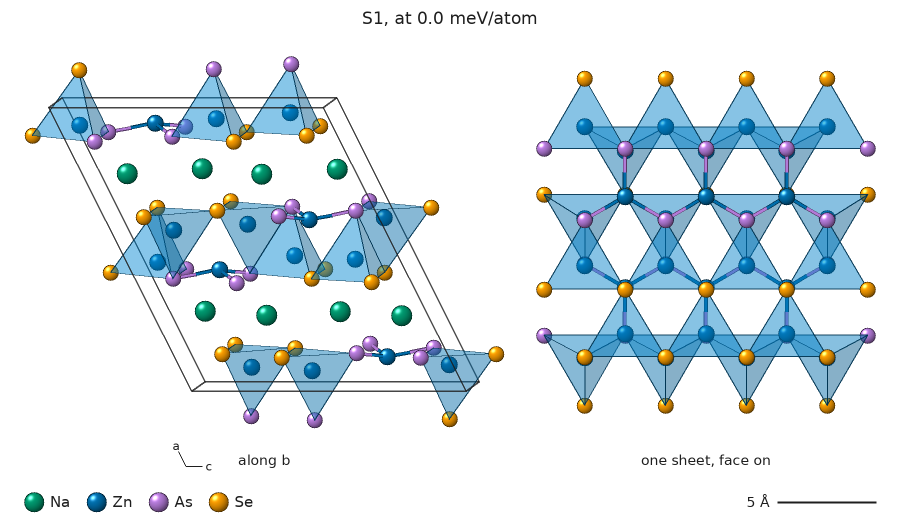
S1, at 0.0 meV/atom, seen along b (left) and as one sheet, face on (right), with its conventional cell outlined. Polyhedra are drawn round Zn where four to nine neighbours enclose it, and the bonds of Na are left out.

S2, with 5 atoms in the cell that was calculated:
P3m1; a 4.109, b 4.109, c 7.284, α 90.0, β 90.0, γ 120.0
Na 1b 0.333 0.667 0.173
Zn 1a 0.000 0.000 0.495
Zn 1c 0.667 0.333 0.782
As 1c 0.667 0.333 0.442
Se 1a 0.000 0.000 0.916
Na has 6 As/Se at 3.02–3.08 Å; Zn has 3 or 4 As/Se at 2.40–2.56 Å.
Volume 21.30 Å³/atom. Energy +0.2 meV/atom.
By those neighbours, the Na polyhedra share edges with one another and form sheets; the Zn polyhedra share corners with one another and form sheets. All the bonds between cations and anions together form a three-dimensional network.

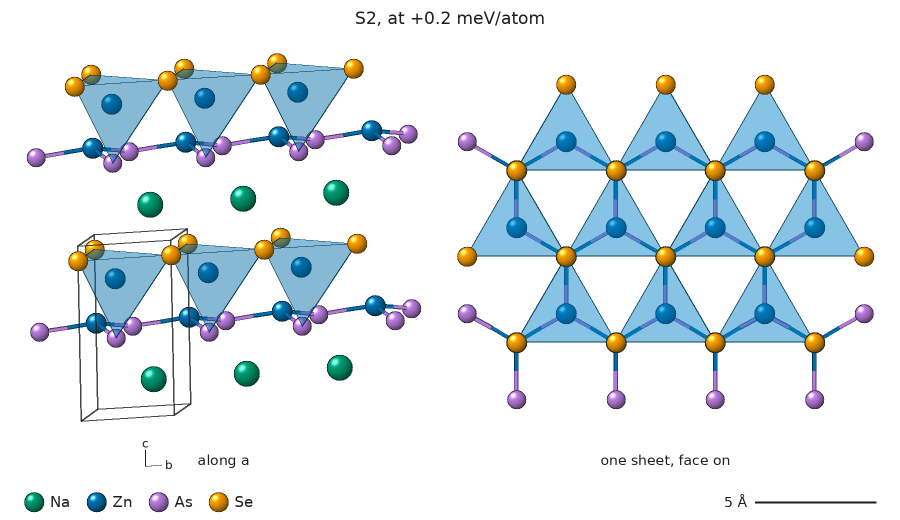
S2, at +0.2 meV/atom, seen along a (left) and as one sheet, face on (right), with its conventional cell outlined. Polyhedra are drawn round Zn where four to nine neighbours enclose it, and the bonds of Na are left out.

S3, with 20 atoms in the cell that was calculated:
P2/m; a 10.146, b 4.116, c 10.151, α 90.0, β 91.6, γ 90.0
Na 1c 0.000 0.000 0.500
Na 1d 0.500 0.000 0.000
Na 2n 0.247 0.500 0.742
Zn 2n 0.880 0.500 0.778
Zn 2n 0.573 0.500 0.757
Zn 2m 0.640 0.000 0.529
Zn 2m 0.837 0.000 0.994
As 2n 0.717 0.500 0.955
As 2m 0.539 0.000 0.303
Se 2n 0.790 0.500 0.549
Se 2m 0.972 0.000 0.203
Na has 6 As/Se at 2.98–3.09 Å; Zn has 3 or 4 As/Se at 2.42–2.83 Å.
Volume 21.19 Å³/atom. Energy +0.2 meV/atom.
By those neighbours, the Na polyhedra share edges with one another and form sheets; the Zn polyhedra share corners and edges with one another and form sheets. All the bonds between cations and anions together form a three-dimensional network.

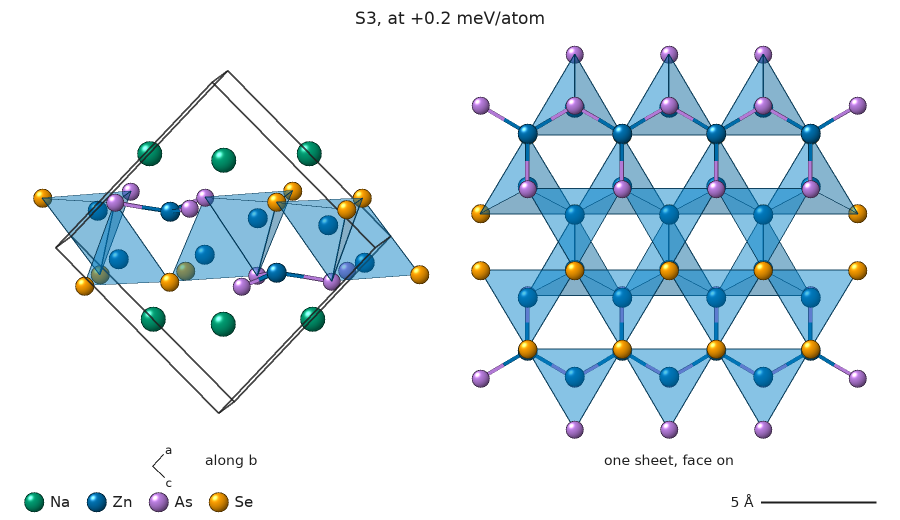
S3, at +0.2 meV/atom, seen along b (left) and as one sheet, face on (right), with its conventional cell outlined. Polyhedra are drawn round Zn where four to nine neighbours enclose it, and the bonds of Na are left out.

S4, with 10 atoms in the cell that was calculated:
P-3m1; a 4.109, b 4.109, c 14.556, α 90.0, β 90.0, γ 120.0
Na 1b 0.000 0.000 0.500
Na 1a 0.000 0.000 0.000
Zn 2d 0.333 0.667 0.804
Zn 2d 0.667 0.333 0.660
As 2d 0.333 0.667 0.634
Se 2d 0.667 0.333 0.870
Na has 6 As/Se at 3.03–3.07 Å; Zn has 3 or 4 As/Se at 2.40–2.56 Å.
Volume 21.29 Å³/atom. Energy +0.2 meV/atom.
By those neighbours, the Na polyhedra share edges with one another and form sheets; the Zn polyhedra share corners with one another and form sheets. All the bonds between cations and anions together form a three-dimensional network.

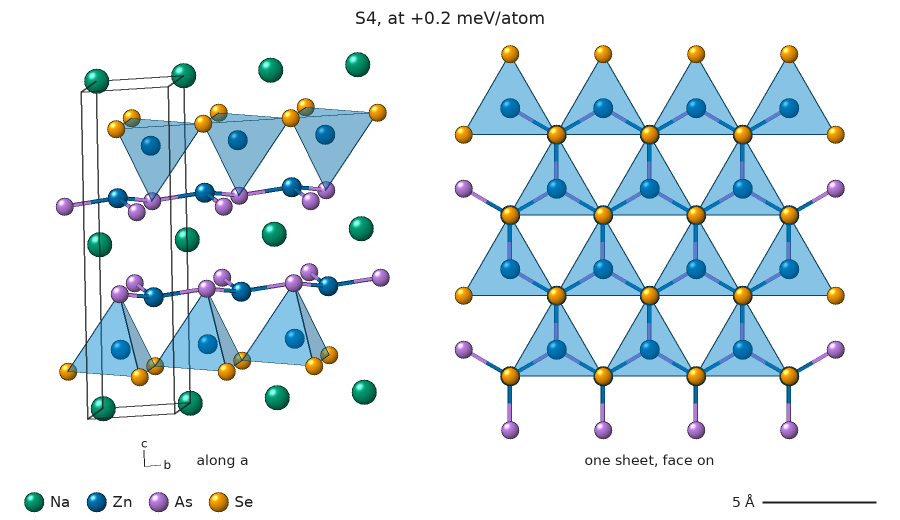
S4, at +0.2 meV/atom, seen along a (left) and as one sheet, face on (right), with its conventional cell outlined. Polyhedra are drawn round Zn where four to nine neighbours enclose it, and the bonds of Na are left out.

S5, with 15 atoms in the cell that was calculated:
Cm; a 7.117, b 4.109, c 21.837, α 90.0, β 90.0, γ 90.0
Na 2a 0.664 0.000 0.056
Na 2a 0.665 0.000 0.388
Na 2a 0.665 0.000 0.722
Zn 2a 0.997 0.000 0.162
Zn 2a 0.831 0.500 0.258
Zn 2a 0.999 0.000 0.496
Zn 2a 0.832 0.500 0.591
Zn 2a 0.997 0.000 0.853
Zn 2a 0.830 0.500 0.949
As 2a 0.831 0.500 0.145
As 2a 0.832 0.500 0.478
As 2a 0.997 0.000 0.966
Se 2a 0.998 0.000 0.303
Se 2a 0.999 0.000 0.636
Se 2a 0.831 0.500 0.809
Na has 6 As/Se at 3.02–3.08 Å; Zn has 3 or 4 As/Se at 2.40–2.56 Å.
Volume 21.29 Å³/atom. Energy +0.3 meV/atom.
By those neighbours, the Na polyhedra share edges with one another and form sheets; the Zn polyhedra share corners with one another and form sheets. All the bonds between cations and anions together form a three-dimensional network.

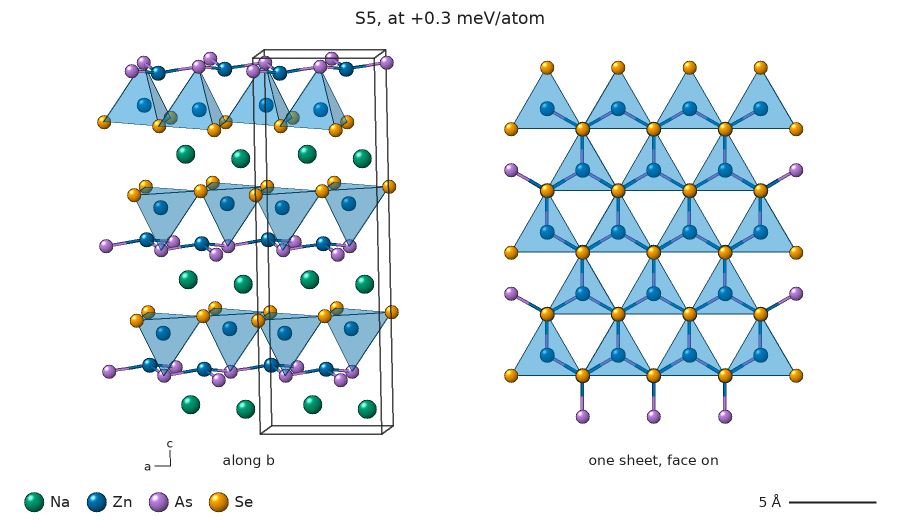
S5, at +0.3 meV/atom, seen along b (left) and as one sheet, face on (right), with its conventional cell outlined. Polyhedra are drawn round Zn where four to nine neighbours enclose it, and the bonds of Na are left out.

S6, with 30 atoms in the cell that was calculated:
Cm; a 16.183, b 4.113, c 20.310, α 90.0, β 109.7, γ 90.0
Na 2a 0.170 0.000 0.915
Na 2a 0.834 0.000 0.080
Na 2a 0.835 0.000 0.585
Na 2a 0.005 0.500 0.753
Na 2a 0.000 0.500 0.247
Na 2a 0.166 0.000 0.415
Zn 2a 0.388 0.000 0.969
Zn 2a 0.596 0.000 0.038
Zn 2a 0.760 0.500 0.204
Zn 2a 0.245 0.500 0.797
Zn 2a 0.061 0.000 0.634
Zn 2a 0.278 0.000 0.700
Zn 2a 0.431 0.500 0.869
Zn 2a 0.886 0.500 0.476
Zn 2a 0.719 0.000 0.307
Zn 2a 0.924 0.000 0.369
Zn 2a 0.088 0.500 0.533
Zn 2a 0.052 0.000 0.139
As 2a 0.311 0.500 0.924
As 2a 0.813 0.000 0.428
As 2a 0.361 0.500 0.738
As 2a 0.981 0.500 0.597
As 2a 0.979 0.500 0.092
As 2a 0.646 0.500 0.260
Se 2a 0.148 0.000 0.759
Se 2a 0.859 0.000 0.237
Se 2a 0.695 0.500 0.071
Se 2a 0.031 0.500 0.906
Se 2a 0.187 0.000 0.569
Se 2a 0.024 0.500 0.402
Na has 6 As/Se at 2.99–3.09 Å; Zn has 3 or 4 As/Se at 2.41–2.79 Å.
Volume 21.22 Å³/atom. Energy +0.5 meV/atom.
By those neighbours, the Na polyhedra share edges with one another and form sheets; the Zn polyhedra share corners and edges with one another and form sheets. All the bonds between cations and anions together form a three-dimensional network.

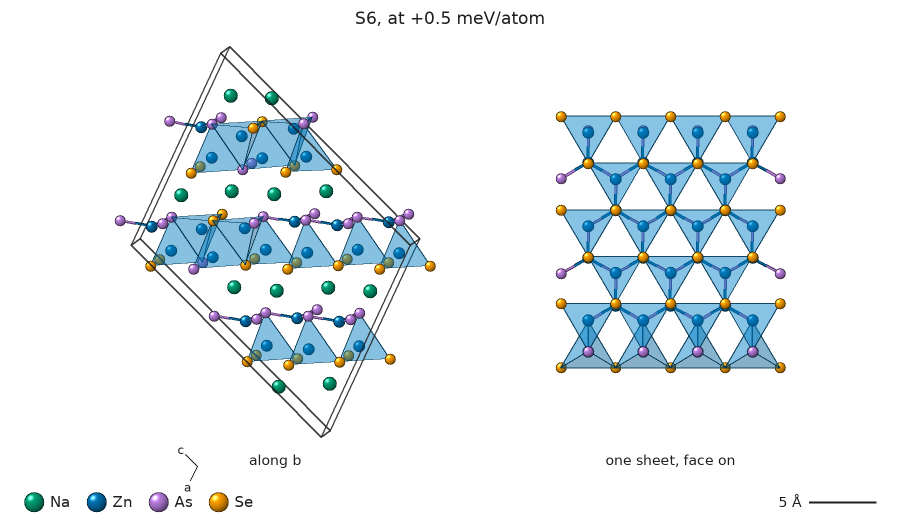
S6, at +0.5 meV/atom, seen along b (left) and as one sheet, face on (right), with its conventional cell outlined. Polyhedra are drawn round Zn where four to nine neighbours enclose it, and the bonds of Na are left out.

S7, with 20 atoms in the cell that was calculated:
Pm; a 10.140, b 4.116, c 10.155, α 90.0, β 91.3, γ 90.0
Na 1b 0.006 0.500 0.501
Na 1b 0.502 0.500 0.995
Na 1a 0.259 0.000 0.747
Na 1a 0.745 0.000 0.245
Zn 1a 0.220 0.000 0.109
Zn 1b 0.529 0.500 0.632
Zn 1a 0.765 0.000 0.907
Zn 1a 0.253 0.000 0.419
Zn 1a 0.742 0.000 0.582
Zn 1b 0.987 0.500 0.177
Zn 1b 0.980 0.500 0.867
Zn 1b 0.477 0.500 0.355
As 1b 0.306 0.500 0.534
As 1b 0.799 0.500 0.028
As 1b 0.705 0.500 0.459
As 1a 0.053 0.000 0.282
Se 1b 0.209 0.500 0.959
Se 1a 0.452 0.000 0.205
Se 1a 0.956 0.000 0.718
Se 1a 0.556 0.000 0.779
Na has 6 As/Se at 2.98–3.14 Å; Zn has 3 or 4 As/Se at 2.40–2.78 Å.
Volume 21.18 Å³/atom. Energy +0.6 meV/atom.
By those neighbours, the Na polyhedra share edges with one another and form sheets; the Zn polyhedra share corners and edges with one another and form sheets. All the bonds between cations and anions together form a three-dimensional network.

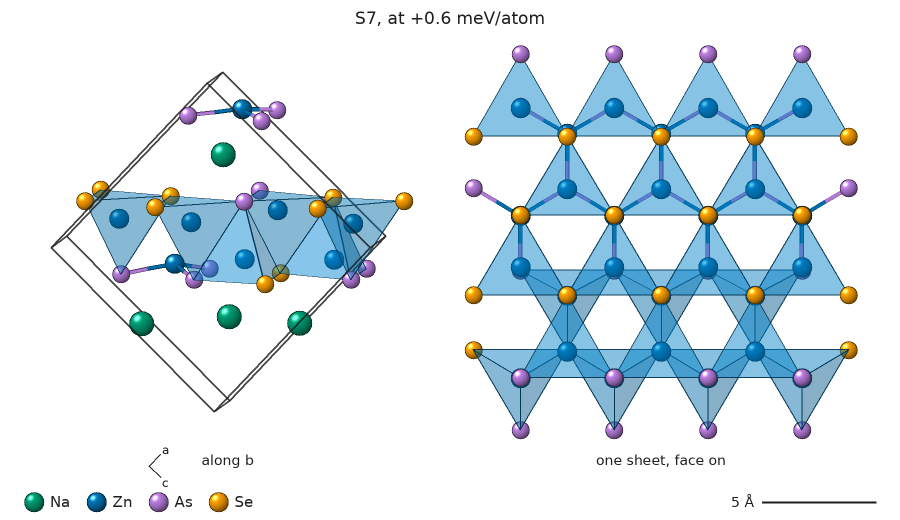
S7, at +0.6 meV/atom, seen along b (left) and as one sheet, face on (right), with its conventional cell outlined. Polyhedra are drawn round Zn where four to nine neighbours enclose it, and the bonds of Na are left out.

S8, with 20 atoms in the cell that was calculated:
Cm; a 16.172, b 4.115, c 14.179, α 90.0, β 116.1, γ 90.0
Na 2a 0.242 0.500 0.871
Na 2a 0.741 0.500 0.124
Na 2a 0.743 0.000 0.380
Na 2a 0.246 0.000 0.628
Zn 2a 0.070 0.500 0.951
Zn 2a 0.917 0.500 0.048
Zn 2a 0.900 0.000 0.287
Zn 2a 0.051 0.000 0.695
Zn 2a 0.046 0.500 0.443
Zn 2a 0.907 0.500 0.544
Zn 2a 0.938 0.000 0.804
Zn 2a 0.046 0.000 0.199
As 2a 0.875 0.500 0.359
As 2a 0.875 0.000 0.105
As 2a 0.113 0.000 0.892
As 2a 0.876 0.000 0.612
Se 2a 0.114 0.500 0.640
Se 2a 0.609 0.000 0.145
Se 2a 0.379 0.000 0.860
Se 2a 0.114 0.000 0.395
Na has 6 As/Se at 3.00–3.08 Å; Zn has 3 or 4 As/Se at 2.41–2.79 Å.
Volume 21.18 Å³/atom. Energy +0.8 meV/atom.
By those neighbours, the Na polyhedra share edges with one another and form sheets; the Zn polyhedra share corners and edges with one another and form sheets. All the bonds between cations and anions together form a three-dimensional network.

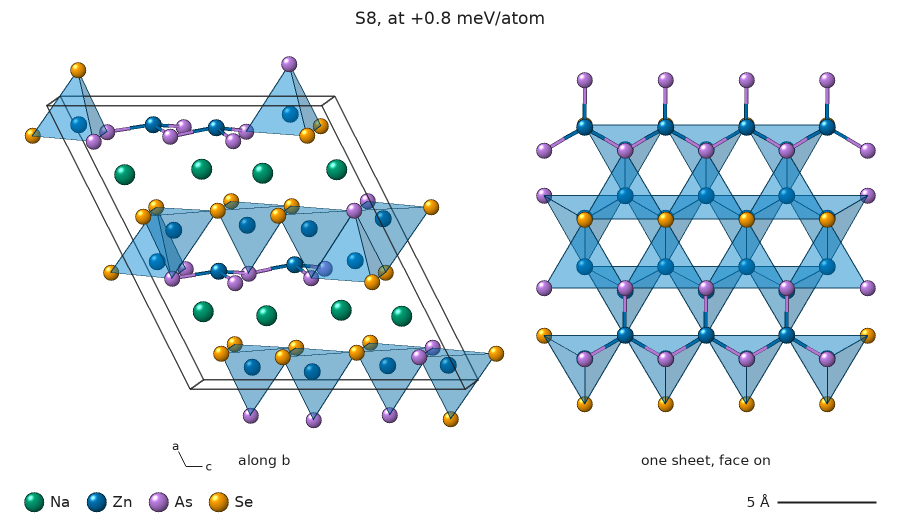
S8, at +0.8 meV/atom, seen along b (left) and as one sheet, face on (right), with its conventional cell outlined. Polyhedra are drawn round Zn where four to nine neighbours enclose it, and the bonds of Na are left out.

S9, with 60 atoms in the cell that was calculated:
P1; a 10.942, b 10.956, c 12.336, α 68.0, β 67.9, γ 83.2
Na 0.246 0.746 0.833
Na 0.505 0.007 0.163
Na 0.754 0.256 0.162
Na 0.999 0.501 0.831
Na 0.243 0.745 0.166
Na 0.504 0.005 0.494
Na 0.753 0.257 0.492
Na 0.000 0.504 0.163
Na 0.244 0.744 0.504
Na 0.504 0.005 0.825
Na 0.757 0.260 0.827
Na 0.998 0.501 0.498
Zn 0.364 0.476 0.723
Zn 0.410 0.256 0.268
Zn 0.888 0.781 0.601
Zn 0.834 0.993 0.720
Zn 0.174 0.986 0.277
Zn 0.577 0.763 0.717
Zn 0.642 0.534 0.606
Zn 0.112 0.217 0.382
Zn 0.363 0.477 0.046
Zn 0.410 0.255 0.617
Zn 0.881 0.781 0.944
Zn 0.837 0.993 0.057
Zn 0.162 0.007 0.607
Zn 0.569 0.765 0.051
Zn 0.640 0.535 0.939
Zn 0.114 0.218 0.720
Zn 0.349 0.490 0.385
Zn 0.431 0.245 0.939
Zn 0.889 0.780 0.281
Zn 0.861 0.980 0.384
Zn 0.167 0.008 0.940
Zn 0.576 0.763 0.387
Zn 0.645 0.546 0.267
Zn 0.120 0.222 0.056
As 0.718 0.959 0.939
As 0.542 0.308 0.049
As 0.461 0.702 0.611
As 0.285 0.048 0.388
As 0.719 0.960 0.274
As 0.460 0.703 0.942
As 0.285 0.047 0.719
As 0.034 0.792 0.389
As 0.719 0.961 0.600
As 0.543 0.307 0.713
As 0.463 0.703 0.276
As 0.286 0.049 0.053
Se 0.027 0.799 0.724
Se 0.209 0.453 0.943
Se 0.789 0.552 0.719
Se 0.974 0.203 0.940
Se 0.029 0.801 0.053
Se 0.215 0.447 0.277
Se 0.530 0.313 0.383
Se 0.790 0.551 0.052
Se 0.966 0.211 0.271
Se 0.215 0.446 0.612
Se 0.789 0.550 0.382
Se 0.971 0.203 0.605
Na has 6 As/Se at 2.96–3.13 Å; Zn has 3 or 4 As/Se at 2.40–2.82 Å.
Volume 21.16 Å³/atom. Energy +1.1 meV/atom.
By those neighbours, the Na polyhedra share edges with one another and form sheets; the Zn polyhedra share corners and edges with one another and form sheets. All the bonds between cations and anions together form a three-dimensional network.

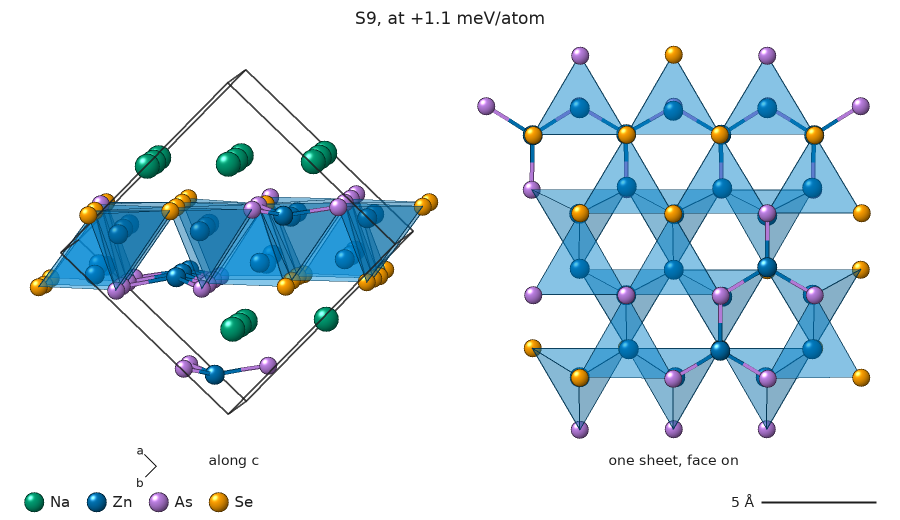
S9, at +1.1 meV/atom, seen along c (left) and as one sheet, face on (right), with its conventional cell outlined. Polyhedra are drawn round Zn where four to nine neighbours enclose it, and the bonds of Na are left out.

S10, with 20 atoms in the cell that was calculated:
P21/c; a 7.227, b 8.203, c 7.115, α 90.0, β 90.3, γ 90.0
Na 4e 0.000 0.126 0.254
Zn 4e 0.352 0.634 0.586
Zn 4e 0.615 0.618 0.916
As 4e 0.261 0.879 0.415
Se 4e 0.732 0.626 0.580
Na has 6 As/Se at 3.00–3.09 Å; Zn has 4 As/Se at 2.43–2.75 Å.
Volume 21.09 Å³/atom. Energy +1.1 meV/atom.
By those neighbours, the Na polyhedra share edges with one another and form sheets; the Zn polyhedra share corners and edges with one another and form sheets. All the bonds between cations and anions together form a three-dimensional network.

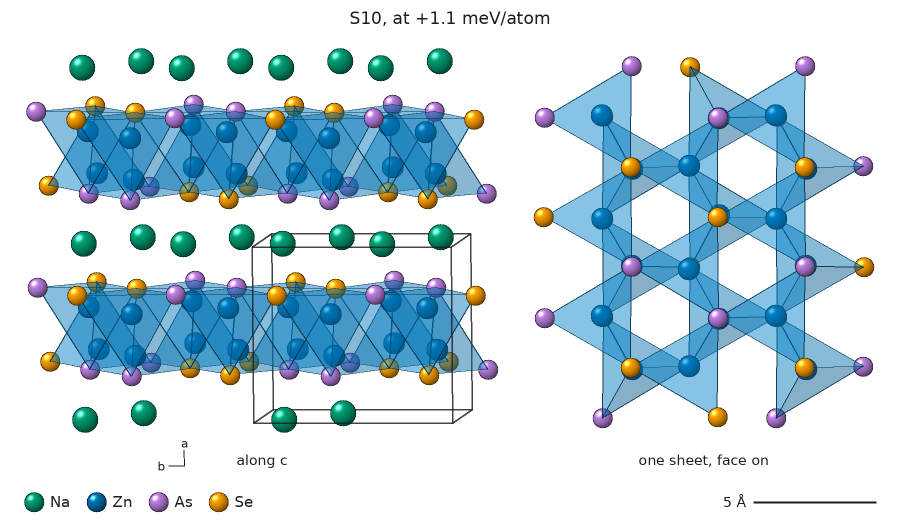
S10, at +1.1 meV/atom, seen along c (left) and as one sheet, face on (right), with its conventional cell outlined. Polyhedra are drawn round Zn, and the bonds of Na are left out.

S11, with 60 atoms in the cell that was calculated:
P1; a 10.941, b 10.961, c 12.337, α 68.0, β 67.9, γ 83.2
Na 0.245 0.744 0.502
Na 0.502 0.001 0.834
Na 0.754 0.256 0.830
Na 0.999 0.501 0.499
Na 0.243 0.744 0.837
Na 0.502 0.000 0.164
Na 0.753 0.256 0.163
Na 0.000 0.504 0.832
Na 0.243 0.744 0.171
Na 0.500 0.000 0.500
Na 0.756 0.258 0.496
Na 0.997 0.502 0.167
Zn 0.359 0.471 0.723
Zn 0.427 0.242 0.941
Zn 0.885 0.780 0.271
Zn 0.857 0.981 0.054
Zn 0.165 0.008 0.610
Zn 0.587 0.751 0.713
Zn 0.636 0.529 0.607
Zn 0.118 0.222 0.726
Zn 0.353 0.460 0.062
Zn 0.428 0.241 0.279
Zn 0.885 0.785 0.610
Zn 0.833 0.993 0.389
Zn 0.167 0.990 0.948
Zn 0.593 0.751 0.060
Zn 0.648 0.516 0.945
Zn 0.116 0.221 0.048
Zn 0.360 0.470 0.390
Zn 0.428 0.242 0.610
Zn 0.892 0.784 0.947
Zn 0.837 0.993 0.725
Zn 0.163 0.007 0.276
Zn 0.574 0.760 0.388
Zn 0.638 0.528 0.283
Zn 0.119 0.222 0.386
As 0.716 0.957 0.610
As 0.540 0.304 0.718
As 0.457 0.698 0.615
As 0.283 0.047 0.056
As 0.717 0.959 0.943
As 0.535 0.303 0.053
As 0.283 0.045 0.390
As 0.031 0.793 0.059
As 0.716 0.958 0.272
As 0.541 0.303 0.386
As 0.459 0.698 0.280
As 0.284 0.047 0.724
Se 0.027 0.799 0.392
Se 0.209 0.452 0.613
Se 0.788 0.550 0.389
Se 0.972 0.202 0.275
Se 0.030 0.799 0.722
Se 0.208 0.452 0.946
Se 0.785 0.557 0.719
Se 0.973 0.202 0.609
Se 0.468 0.694 0.946
Se 0.210 0.452 0.279
Se 0.783 0.556 0.052
Se 0.965 0.211 0.941
Na has 6 As/Se at 2.96–3.13 Å; Zn has 3 or 4 As/Se at 2.40–2.85 Å.
Volume 21.17 Å³/atom. Energy +1.2 meV/atom.
By those neighbours, the Na polyhedra share edges with one another and form sheets; the Zn polyhedra share corners and edges with one another and form sheets. All the bonds between cations and anions together form a three-dimensional network.

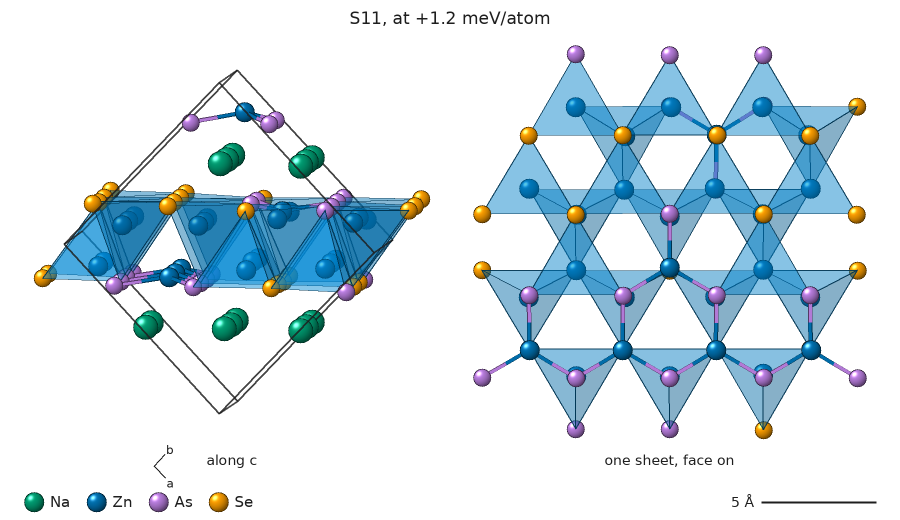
S11, at +1.2 meV/atom, seen along c (left) and as one sheet, face on (right), with its conventional cell outlined. Polyhedra are drawn round Zn where four to nine neighbours enclose it, and the bonds of Na are left out.

S12, with 30 atoms in the cell that was calculated:
Cm; a 21.308, b 4.113, c 16.183, α 90.0, β 116.1, γ 90.0
Na 2a 0.503 0.500 0.001
Na 2a 0.169 0.000 0.501
Na 2a 0.835 0.500 0.001
Na 2a 0.004 0.500 0.502
Na 2a 0.167 0.500 0.999
Na 2a 0.837 0.000 0.502
Zn 2a 0.122 0.000 0.694
Zn 2a 0.225 0.500 0.838
Zn 2a 0.945 0.000 0.161
Zn 2a 0.048 0.500 0.305
Zn 2a 0.953 0.500 0.676
Zn 2a 0.051 0.000 0.808
Zn 2a 0.778 0.500 0.160
Zn 2a 0.882 0.000 0.305
Zn 2a 0.288 0.500 0.698
Zn 2a 0.387 0.000 0.827
Zn 2a 0.612 0.000 0.163
Zn 2a 0.716 0.500 0.305
As 2a 0.179 0.000 0.869
As 2a 0.992 0.500 0.134
As 2a 0.992 0.000 0.633
As 2a 0.825 0.000 0.135
As 2a 0.348 0.500 0.869
As 2a 0.658 0.500 0.135
Se 2a 0.158 0.500 0.630
Se 2a 0.015 0.000 0.372
Se 2a 0.013 0.500 0.867
Se 2a 0.849 0.500 0.372
Se 2a 0.824 0.500 0.635
Se 2a 0.182 0.500 0.372
Na has 6 As/Se at 3.01–3.10 Å; Zn has 3 or 4 As/Se at 2.40–2.79 Å.
Volume 21.22 Å³/atom. Energy +1.2 meV/atom.
By those neighbours, the Na polyhedra share edges with one another and form sheets; the Zn polyhedra share corners and edges with one another and form sheets. All the bonds between cations and anions together form a three-dimensional network.

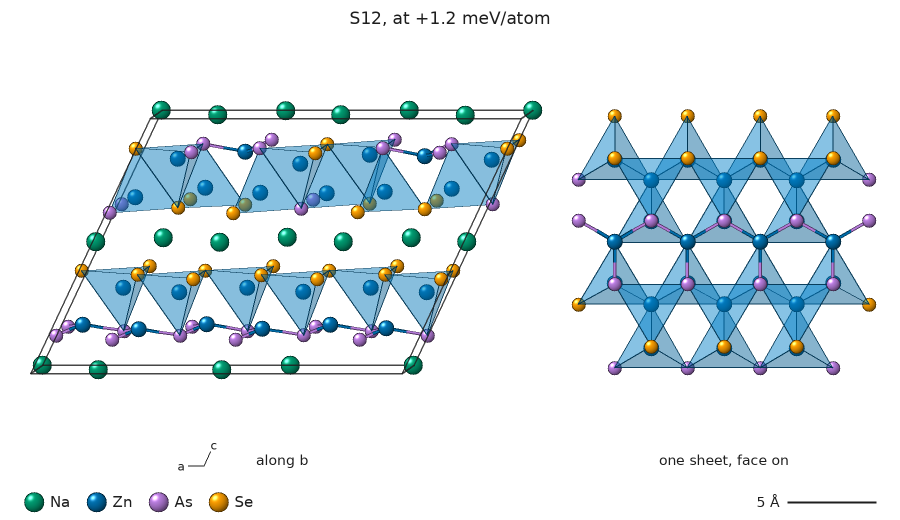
S12, at +1.2 meV/atom, seen along b (left) and as one sheet, face on (right), with its conventional cell outlined. Polyhedra are drawn round Zn where four to nine neighbours enclose it, and the bonds of Na are left out.

S13, with 20 atoms in the cell that was calculated:
P2/m; a 7.274, b 4.116, c 14.153, α 90.0, β 90.1, γ 90.0
Na 1b 0.000 0.500 0.000
Na 2m 0.000 0.000 0.754
Na 1f 0.000 0.500 0.500
Zn 2m 0.388 0.000 0.084
Zn 2n 0.676 0.500 0.164
Zn 2m 0.346 0.000 0.585
Zn 2n 0.605 0.500 0.671
As 2m 0.735 0.000 0.079
As 2n 0.263 0.500 0.664
Se 2n 0.259 0.500 0.170
Se 2m 0.732 0.000 0.587
Na has 6 As/Se at 3.00–3.09 Å; Zn has 3 or 4 As/Se at 2.42–2.81 Å.
Volume 21.19 Å³/atom. Energy +1.4 meV/atom.
By those neighbours, the Na polyhedra share edges with one another and form sheets; the Zn polyhedra share corners and edges with one another and form sheets. All the bonds between cations and anions together form a three-dimensional network.

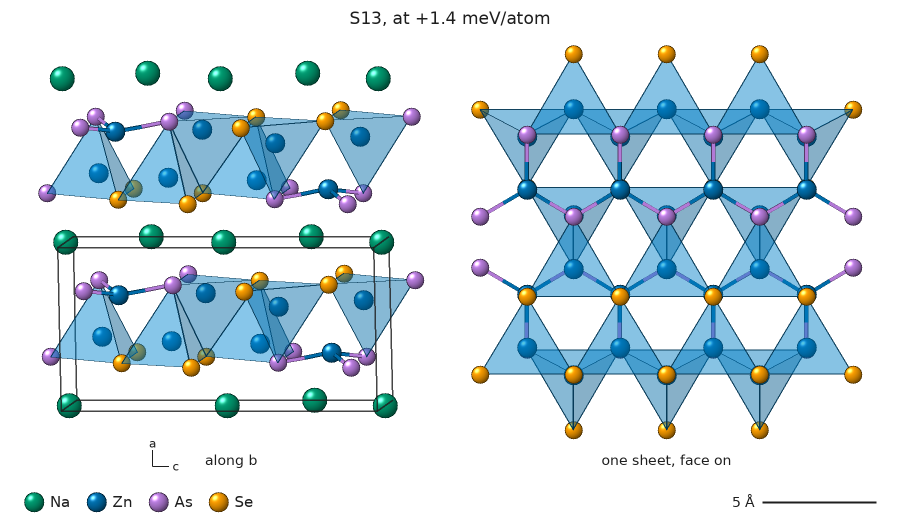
S13, at +1.4 meV/atom, seen along b (left) and as one sheet, face on (right), with its conventional cell outlined. Polyhedra are drawn round Zn where four to nine neighbours enclose it, and the bonds of Na are left out.

S14, with 20 atoms in the cell that was calculated:
Pm; a 7.260, b 4.116, c 14.179, α 90.0, β 90.2, γ 90.0
Na 1b 0.850 0.500 0.078
Na 1a 0.854 0.000 0.332
Na 1b 0.854 0.500 0.584
Na 1a 0.852 0.000 0.833
Zn 1a 0.521 0.000 0.995
Zn 1b 0.237 0.500 0.916
Zn 1b 0.538 0.500 0.249
Zn 1a 0.245 0.000 0.166
Zn 1a 0.502 0.000 0.496
Zn 1b 0.246 0.500 0.410
Zn 1b 0.465 0.500 0.751
Zn 1a 0.203 0.000 0.671
As 1b 0.586 0.500 0.912
As 1a 0.585 0.000 0.164
As 1b 0.589 0.500 0.419
As 1b 0.114 0.500 0.750
Se 1a 0.111 0.000 0.003
Se 1b 0.108 0.500 0.248
Se 1a 0.121 0.000 0.496
Se 1a 0.584 0.000 0.665
Na has 6 As/Se at 3.00–3.10 Å; Zn has 3 or 4 As/Se at 2.41–2.77 Å.
Volume 21.18 Å³/atom. Energy +1.4 meV/atom.
By those neighbours, the Na polyhedra share edges with one another and form sheets; the Zn polyhedra share corners and edges with one another and form sheets. All the bonds between cations and anions together form a three-dimensional network.

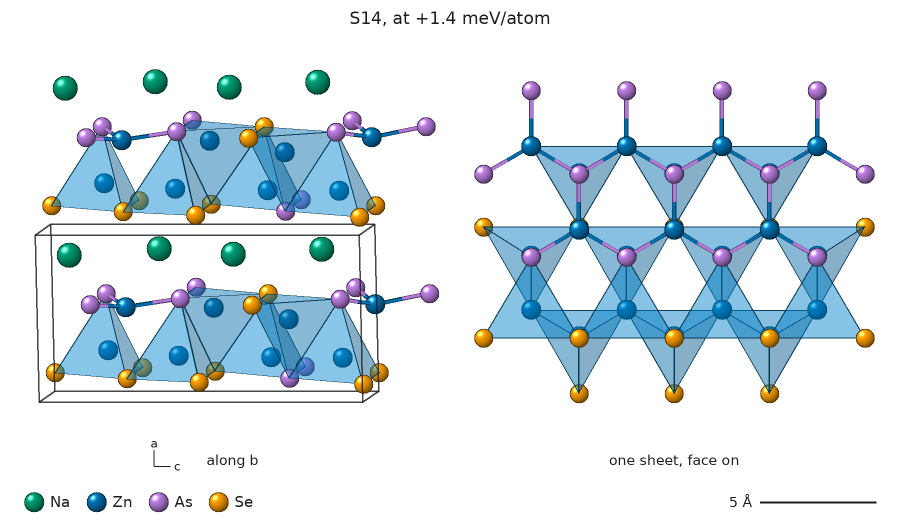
S14, at +1.4 meV/atom, seen along b (left) and as one sheet, face on (right), with its conventional cell outlined. Polyhedra are drawn round Zn where four to nine neighbours enclose it, and the bonds of Na are left out.

S15, with 60 atoms in the cell that was calculated:
P1; a 10.945, b 10.959, c 12.338, α 67.9, β 68.0, γ 83.2
Na 0.246 0.745 0.835
Na 0.502 0.001 0.831
Na 0.756 0.258 0.826
Na 0.000 0.503 0.832
Na 0.242 0.744 0.174
Na 0.500 0.999 0.168
Na 0.753 0.255 0.169
Na 0.997 0.502 0.168
Na 0.242 0.743 0.504
Na 0.503 0.001 0.500
Na 0.754 0.257 0.494
Na 0.999 0.503 0.499
Zn 0.360 0.471 0.724
Zn 0.429 0.241 0.941
Zn 0.891 0.784 0.603
Zn 0.856 0.980 0.388
Zn 0.162 0.008 0.944
Zn 0.592 0.751 0.711
Zn 0.637 0.529 0.606
Zn 0.117 0.222 0.059
Zn 0.354 0.459 0.062
Zn 0.427 0.241 0.280
Zn 0.886 0.785 0.943
Zn 0.837 0.993 0.721
Zn 0.168 0.988 0.281
Zn 0.587 0.751 0.062
Zn 0.648 0.516 0.945
Zn 0.117 0.222 0.381
Zn 0.358 0.471 0.390
Zn 0.425 0.243 0.611
Zn 0.885 0.780 0.285
Zn 0.832 0.994 0.060
Zn 0.165 0.007 0.609
Zn 0.574 0.760 0.389
Zn 0.636 0.529 0.284
Zn 0.118 0.221 0.721
As 0.717 0.959 0.607
As 0.540 0.304 0.718
As 0.458 0.698 0.615
As 0.283 0.047 0.057
As 0.716 0.958 0.941
As 0.537 0.302 0.054
As 0.282 0.047 0.390
As 0.030 0.793 0.392
As 0.716 0.958 0.278
As 0.537 0.304 0.387
As 0.457 0.698 0.281
As 0.283 0.044 0.725
Se 0.029 0.799 0.725
Se 0.209 0.453 0.947
Se 0.783 0.556 0.722
Se 0.973 0.203 0.607
Se 0.028 0.799 0.057
Se 0.209 0.453 0.278
Se 0.784 0.557 0.053
Se 0.971 0.203 0.943
Se 0.468 0.694 0.946
Se 0.209 0.450 0.615
Se 0.788 0.551 0.386
Se 0.966 0.209 0.275
Na has 6 As/Se at 2.96–3.15 Å; Zn has 3 or 4 As/Se at 2.40–2.85 Å.
Volume 21.18 Å³/atom. Energy +1.4 meV/atom.
By those neighbours, the Na polyhedra share edges with one another and form sheets; the Zn polyhedra share corners and edges with one another and form sheets. All the bonds between cations and anions together form a three-dimensional network.

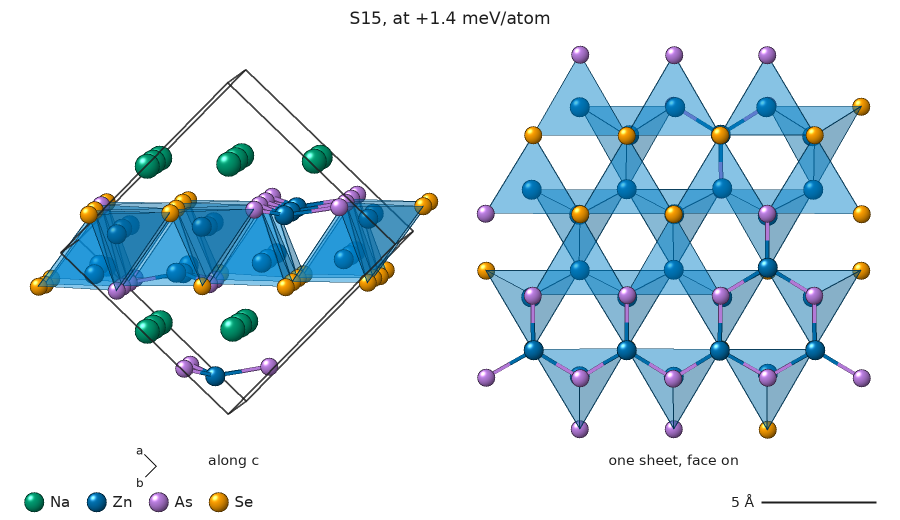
S15, at +1.4 meV/atom, seen along c (left) and as one sheet, face on (right), with its conventional cell outlined. Polyhedra are drawn round Zn where four to nine neighbours enclose it, and the bonds of Na are left out.

S16, with 60 atoms in the cell that was calculated:
P1; a 10.945, b 10.958, c 12.337, α 67.9, β 67.9, γ 83.2
Na 0.249 0.747 0.828
Na 0.508 0.007 0.824
Na 0.759 0.259 0.822
Na 0.004 0.502 0.827
Na 0.246 0.744 0.170
Na 0.506 0.005 0.162
Na 0.756 0.257 0.162
Na 0.001 0.502 0.163
Na 0.247 0.745 0.498
Na 0.509 0.007 0.489
Na 0.758 0.258 0.489
Na 0.002 0.503 0.495
Zn 0.367 0.477 0.710
Zn 0.415 0.255 0.931
Zn 0.890 0.780 0.600
Zn 0.860 0.981 0.383
Zn 0.171 0.006 0.938
Zn 0.578 0.765 0.713
Zn 0.644 0.535 0.603
Zn 0.116 0.218 0.057
Zn 0.353 0.490 0.049
Zn 0.413 0.256 0.281
Zn 0.885 0.781 0.941
Zn 0.840 0.994 0.717
Zn 0.171 0.990 0.277
Zn 0.574 0.765 0.052
Zn 0.648 0.546 0.932
Zn 0.116 0.218 0.379
Zn 0.365 0.478 0.387
Zn 0.432 0.246 0.604
Zn 0.890 0.781 0.279
Zn 0.841 0.992 0.054
Zn 0.169 0.008 0.604
Zn 0.581 0.763 0.381
Zn 0.643 0.535 0.271
Zn 0.123 0.222 0.715
As 0.722 0.960 0.600
As 0.546 0.308 0.712
As 0.464 0.703 0.606
As 0.288 0.049 0.052
As 0.721 0.959 0.937
As 0.465 0.704 0.940
As 0.288 0.049 0.383
As 0.034 0.794 0.388
As 0.722 0.961 0.271
As 0.544 0.309 0.378
As 0.463 0.702 0.276
As 0.289 0.047 0.717
Se 0.032 0.800 0.720
Se 0.218 0.448 0.941
Se 0.791 0.550 0.719
Se 0.977 0.204 0.602
Se 0.033 0.799 0.051
Se 0.217 0.447 0.275
Se 0.534 0.312 0.048
Se 0.793 0.551 0.047
Se 0.975 0.204 0.937
Se 0.212 0.452 0.609
Se 0.792 0.553 0.380
Se 0.968 0.210 0.270
Na has 6 As/Se at 2.96–3.14 Å; Zn has 3 or 4 As/Se at 2.40–2.87 Å.
Volume 21.17 Å³/atom. Energy +1.4 meV/atom.
By those neighbours, the Na polyhedra share edges with one another and form sheets; the Zn polyhedra share corners and edges with one another and form sheets. All the bonds between cations and anions together form a three-dimensional network.

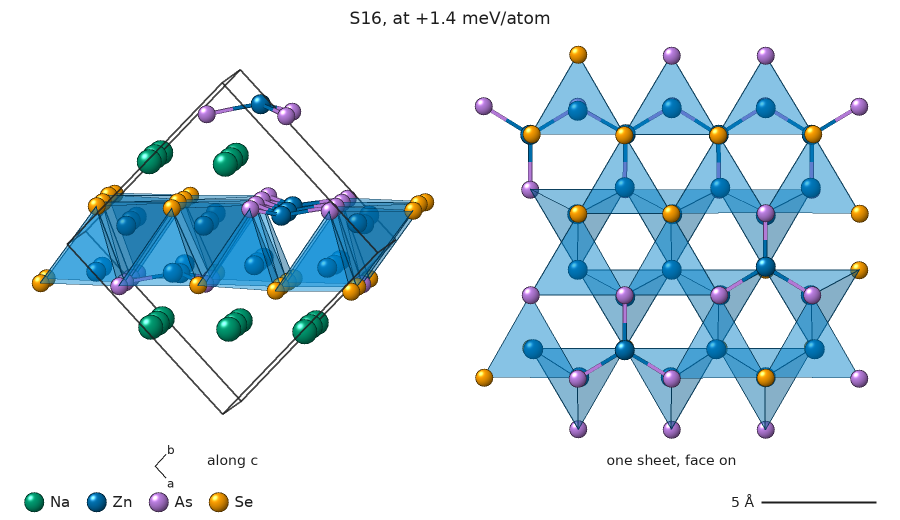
S16, at +1.4 meV/atom, seen along c (left) and as one sheet, face on (right), with its conventional cell outlined. Polyhedra are drawn round Zn where four to nine neighbours enclose it, and the bonds of Na are left out.

S17, with 60 atoms in the cell that was calculated:
P1; a 10.150, b 10.953, c 12.341, α 67.9, β 89.9, γ 88.6
Na 0.004 0.499 0.835
Na 0.499 0.999 0.001
Na 0.252 0.253 0.752
Na 0.759 0.741 0.589
Na 0.006 0.496 0.503
Na 0.505 0.998 0.670
Na 0.251 0.256 0.415
Na 0.755 0.741 0.251
Na 0.005 0.498 0.165
Na 0.503 0.998 0.332
Na 0.252 0.255 0.079
Na 0.757 0.740 0.919
Zn 0.887 0.219 0.766
Zn 0.578 0.241 0.753
Zn 0.433 0.756 0.582
Zn 0.127 0.775 0.579
Zn 0.645 0.470 0.843
Zn 0.829 0.984 0.006
Zn 0.366 0.526 0.824
Zn 0.171 0.992 0.671
Zn 0.886 0.219 0.426
Zn 0.578 0.242 0.419
Zn 0.422 0.733 0.256
Zn 0.101 0.764 0.238
Zn 0.646 0.469 0.511
Zn 0.843 0.005 0.666
Zn 0.368 0.526 0.498
Zn 0.157 0.987 0.343
Zn 0.885 0.218 0.089
Zn 0.580 0.246 0.085
Zn 0.425 0.753 0.915
Zn 0.119 0.774 0.912
Zn 0.644 0.470 0.178
Zn 0.835 0.004 0.331
Zn 0.365 0.525 0.153
Zn 0.136 0.977 0.000
As 0.722 0.045 0.818
As 0.544 0.696 0.769
As 0.289 0.954 0.515
As 0.466 0.301 0.900
As 0.721 0.043 0.487
As 0.546 0.697 0.435
As 0.465 0.301 0.567
As 0.718 0.044 0.151
As 0.972 0.791 0.067
As 0.541 0.697 0.101
As 0.287 0.955 0.852
As 0.464 0.300 0.233
Se 0.796 0.449 0.684
Se 0.977 0.796 0.733
Se 0.214 0.547 0.652
Se 0.039 0.206 0.933
Se 0.797 0.448 0.351
Se 0.979 0.799 0.402
Se 0.221 0.551 0.319
Se 0.280 0.947 0.184
Se 0.033 0.200 0.600
Se 0.793 0.447 0.018
Se 0.215 0.546 0.982
Se 0.033 0.200 0.264
Na has 6 As/Se at 2.97–3.17 Å; Zn has 3 or 4 As/Se at 2.40–2.87 Å.
Volume 21.18 Å³/atom. Energy +1.5 meV/atom.
By those neighbours, the Na polyhedra share edges with one another and form sheets; the Zn polyhedra share corners and edges with one another and form sheets. All the bonds between cations and anions together form a three-dimensional network.

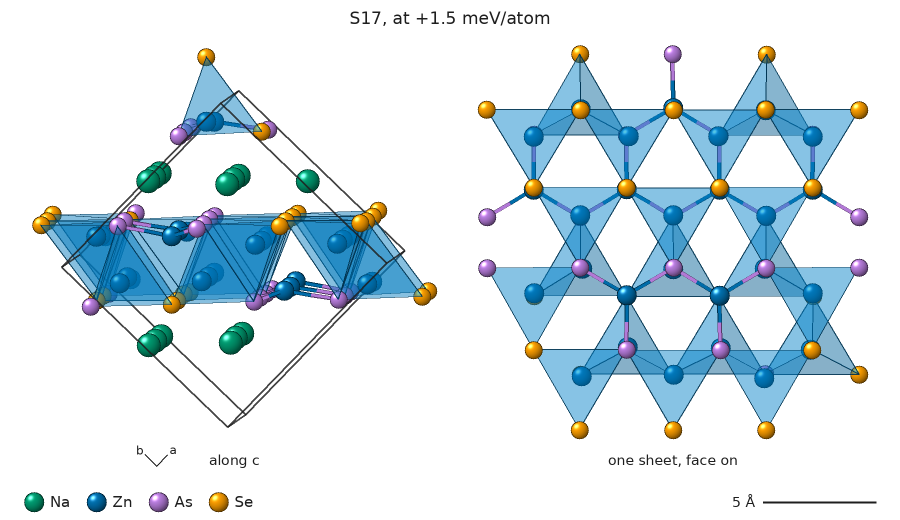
S17, at +1.5 meV/atom, seen along c (left) and as one sheet, face on (right), with its conventional cell outlined. Polyhedra are drawn round Zn where four to nine neighbours enclose it, and the bonds of Na are left out.

S18, with 20 atoms in the cell that was calculated:
P-1; a 7.115, b 8.201, c 8.298, α 104.2, β 115.1, γ 90.0
Na 2i 0.504 0.752 0.000
Na 1a 0.000 0.000 0.000
Na 1c 0.000 0.500 0.000
Zn 2i 0.140 0.910 0.613
Zn 2i 0.339 0.828 0.350
Zn 2i 0.162 0.404 0.651
Zn 2i 0.359 0.353 0.386
As 2i 0.964 0.820 0.260
As 2i 0.464 0.561 0.261
Se 2i 0.465 0.068 0.268
Se 2i 0.964 0.315 0.269
Na has 6 As/Se at 2.99–3.08 Å; Zn has 4 As/Se at 2.43–2.77 Å.
Volume 21.09 Å³/atom. Energy +1.5 meV/atom.
By those neighbours, the Na polyhedra share edges with one another and form sheets; the Zn polyhedra share corners and edges with one another and form sheets. All the bonds between cations and anions together form a three-dimensional network.

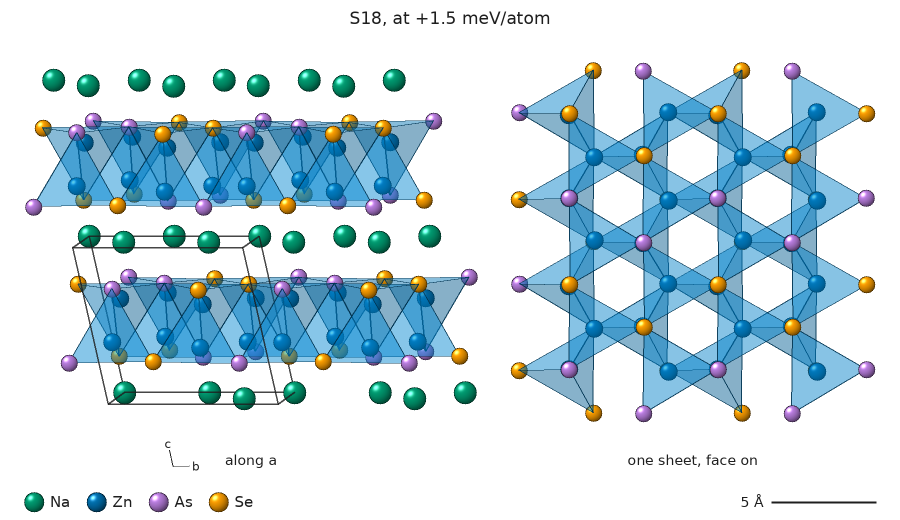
S18, at +1.5 meV/atom, seen along a (left) and as one sheet, face on (right), with its conventional cell outlined. Polyhedra are drawn round Zn, and the bonds of Na are left out.

S19, with 15 atoms in the cell that was calculated:
Cm; a 16.156, b 4.118, c 10.121, α 90.0, β 109.5, γ 90.0
Na 2a 0.500 0.500 0.998
Na 2a 0.835 0.500 0.662
Na 2a 0.669 0.000 0.336
Zn 2a 0.757 0.000 0.903
Zn 2a 0.726 0.500 0.101
Zn 2a 0.595 0.500 0.572
Zn 2a 0.553 0.000 0.778
Zn 2a 0.944 0.500 0.233
Zn 2a 0.910 0.000 0.429
As 2a 0.646 0.000 0.024
As 2a 0.977 0.000 0.685
As 2a 0.526 0.500 0.310
Se 2a 0.855 0.500 0.974
Se 2a 0.695 0.000 0.643
Se 2a 0.813 0.500 0.353
Na has 6 As/Se at 2.99–3.07 Å; Zn has 3 or 4 As/Se at 2.42–2.79 Å.
Volume 21.15 Å³/atom. Energy +1.6 meV/atom.
By those neighbours, the Na polyhedra share edges with one another and form sheets; the Zn polyhedra share corners and edges with one another and form sheets. All the bonds between cations and anions together form a three-dimensional network.

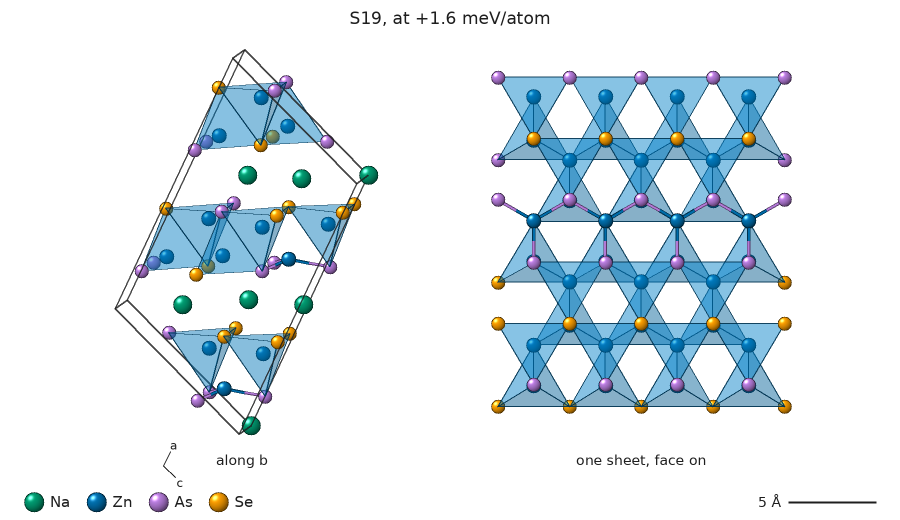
S19, at +1.6 meV/atom, seen along b (left) and as one sheet, face on (right), with its conventional cell outlined. Polyhedra are drawn round Zn where four to nine neighbours enclose it, and the bonds of Na are left out.

S20, with 30 atoms in the cell that was calculated:
P2/m; a 10.146, b 4.118, c 15.903, α 90.0, β 107.2, γ 90.0
Na 1c 0.000 0.000 0.500
Na 2n 0.834 0.500 0.672
Na 1e 0.500 0.500 0.000
Na 2m 0.334 0.000 0.163
Zn 2n 0.455 0.500 0.648
Zn 2n 0.159 0.500 0.663
Zn 2m 0.661 0.000 0.497
Zn 2m 0.963 0.000 0.151
Zn 2m 0.702 0.000 0.185
Zn 2n 0.159 0.500 0.989
As 2m 0.938 0.000 0.300
As 2n 0.233 0.500 0.529
As 2m 0.729 0.000 0.035
Se 2m 0.597 0.000 0.637
Se 2n 0.440 0.500 0.801
Se 2n 0.102 0.500 0.131
Na has 6 As/Se at 3.00–3.09 Å; Zn has 3 or 4 As/Se at 2.41–2.85 Å.
Volume 21.16 Å³/atom. Energy +1.6 meV/atom.
By those neighbours, the Na polyhedra share edges with one another and form sheets; the Zn polyhedra share corners and edges with one another and form sheets. All the bonds between cations and anions together form a three-dimensional network.

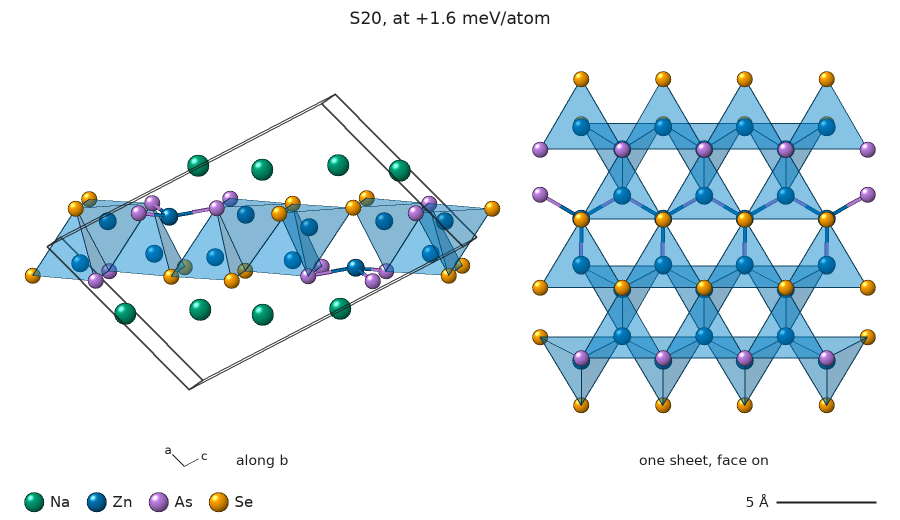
S20, at +1.6 meV/atom, seen along b (left) and as one sheet, face on (right), with its conventional cell outlined. Polyhedra are drawn round Zn where four to nine neighbours enclose it, and the bonds of Na are left out.

S21, with 40 atoms in the cell that was calculated:
Pm; a 7.269, b 4.116, c 28.325, α 90.0, β 90.1, γ 90.0
Na 1a 0.004 0.000 0.999
Na 1b 0.004 0.500 0.875
Na 1a 0.006 0.000 0.748
Na 1b 0.005 0.500 0.621
Na 1a 0.003 0.000 0.498
Na 1b 0.004 0.500 0.376
Na 1a 0.000 0.000 0.250
Na 1b 0.999 0.500 0.123
Zn 1b 0.393 0.500 0.541
Zn 1a 0.680 0.000 0.580
Zn 1a 0.330 0.000 0.916
Zn 1b 0.618 0.500 0.957
Zn 1b 0.352 0.500 0.791
Zn 1a 0.610 0.000 0.834
Zn 1a 0.400 0.000 0.663
Zn 1b 0.658 0.500 0.706
Zn 1b 0.389 0.500 0.039
Zn 1a 0.650 0.000 0.080
Zn 1a 0.332 0.000 0.418
Zn 1b 0.616 0.500 0.456
Zn 1b 0.315 0.500 0.290
Zn 1a 0.608 0.000 0.331
Zn 1a 0.351 0.000 0.167
Zn 1b 0.607 0.500 0.210
As 1b 0.740 0.500 0.538
As 1b 0.269 0.500 0.958
As 1a 0.268 0.000 0.830
As 1a 0.743 0.000 0.666
As 1b 0.740 0.500 0.040
As 1b 0.269 0.500 0.460
As 1a 0.269 0.000 0.333
As 1b 0.264 0.500 0.205
Se 1a 0.264 0.000 0.584
Se 1a 0.745 0.000 0.914
Se 1b 0.738 0.500 0.792
Se 1b 0.273 0.500 0.705
Se 1a 0.269 0.000 0.082
Se 1a 0.742 0.000 0.412
Se 1b 0.745 0.500 0.290
Se 1a 0.732 0.000 0.167
Na has 6 As/Se at 2.98–3.10 Å; Zn has 3 or 4 As/Se at 2.41–2.80 Å.
Volume 21.19 Å³/atom. Energy +1.6 meV/atom.

S22, with 30 atoms in the cell that was calculated:
Cm; a 16.155, b 4.118, c 20.251, α 90.0, β 109.5, γ 90.0
Na 2a 0.828 0.000 0.083
Na 2a 0.162 0.000 0.916
Na 2a 0.166 0.000 0.417
Na 2a 0.997 0.500 0.248
Na 2a 0.997 0.500 0.754
Na 2a 0.834 0.000 0.588
Zn 2a 0.605 0.000 0.036
Zn 2a 0.385 0.000 0.966
Zn 2a 0.235 0.500 0.797
Zn 2a 0.755 0.500 0.201
Zn 2a 0.939 0.000 0.365
Zn 2a 0.724 0.000 0.301
Zn 2a 0.572 0.500 0.134
Zn 2a 0.114 0.500 0.525
Zn 2a 0.279 0.000 0.697
Zn 2a 0.073 0.000 0.629
Zn 2a 0.911 0.500 0.467
Zn 2a 0.421 0.500 0.870
As 2a 0.303 0.500 0.928
As 2a 0.687 0.500 0.073
As 2a 0.188 0.000 0.573
As 2a 0.641 0.500 0.263
As 2a 0.019 0.500 0.403
As 2a 0.356 0.500 0.742
Se 2a 0.852 0.000 0.239
Se 2a 0.135 0.000 0.760
Se 2a 0.973 0.500 0.095
Se 2a 0.019 0.500 0.909
Se 2a 0.813 0.000 0.431
Se 2a 0.973 0.500 0.597
Na has 6 As/Se at 3.00–3.08 Å; Zn has 3 or 4 As/Se at 2.41–2.78 Å.
Volume 21.16 Å³/atom. Energy +1.6 meV/atom.

S23, with 20 atoms in the cell that was calculated:
Pm; a 7.105, b 4.115, c 14.503, α 90.0, β 90.2, γ 90.0
Na 1b 0.999 0.500 0.002
Na 1b 0.002 0.500 0.504
Na 1a 0.497 0.000 0.001
Na 1a 0.502 0.000 0.505
Zn 1b 0.660 0.500 0.696
Zn 1a 0.821 0.000 0.827
Zn 1b 0.666 0.500 0.161
Zn 1a 0.832 0.000 0.307
Zn 1a 0.179 0.000 0.680
Zn 1b 0.340 0.500 0.811
Zn 1a 0.166 0.000 0.165
Zn 1b 0.334 0.500 0.308
As 1b 0.664 0.500 0.872
As 1a 0.832 0.000 0.137
As 1b 0.335 0.500 0.635
As 1b 0.332 0.500 0.137
Se 1a 0.837 0.000 0.637
Se 1b 0.668 0.500 0.375
Se 1a 0.163 0.000 0.869
Se 1a 0.167 0.000 0.374
Na has 6 As/Se at 3.02–3.09 Å; Zn has 3 or 4 As/Se at 2.40–2.75 Å.
Volume 21.20 Å³/atom. Energy +1.6 meV/atom.

S24, with 30 atoms in the cell that was calculated:
C2/m; a 21.263, b 4.118, c 16.162, α 90.0, β 116.2, γ 90.0
Na 2b 0.000 0.500 0.000
Na 4i 0.831 0.500 0.498
Na 2c 0.000 0.000 0.500
Na 4i 0.332 0.500 0.999
Zn 4i 0.949 0.000 0.673
Zn 4i 0.285 0.000 0.694
Zn 4i 0.383 0.500 0.825
Zn 4i 0.952 0.500 0.197
Zn 4i 0.786 0.000 0.193
Zn 4i 0.889 0.500 0.338
As 4i 0.012 0.500 0.368
As 4i 0.843 0.000 0.368
As 4i 0.345 0.000 0.869
Se 4i 0.823 0.000 0.634
Se 4i 0.012 0.000 0.866
Se 4i 0.822 0.500 0.129
Na has 6 As/Se at 3.00–3.08 Å; Zn has 3 or 4 As/Se at 2.42–2.80 Å.
Volume 21.16 Å³/atom. Energy +1.8 meV/atom.

S25, with 40 atoms in the cell that was calculated:
P1; a 8.229, b 10.146, c 10.148, α 88.7, β 90.0, γ 89.9
Na 0.001 0.993 0.498
Na 0.998 0.499 0.999
Na 0.751 0.243 0.257
Na 0.751 0.746 0.742
Na 0.499 0.993 0.502
Na 0.499 0.496 0.000
Na 0.250 0.240 0.257
Na 0.248 0.747 0.746
Zn 0.760 0.897 0.232
Zn 0.748 0.576 0.264
Zn 0.749 0.418 0.752
Zn 0.757 0.112 0.780
Zn 0.007 0.633 0.473
Zn 0.010 0.861 0.020
Zn 0.999 0.353 0.527
Zn 0.999 0.169 0.012
Zn 0.240 0.877 0.226
Zn 0.250 0.572 0.244
Zn 0.250 0.420 0.755
Zn 0.243 0.110 0.779
Zn 0.492 0.630 0.473
Zn 0.489 0.840 0.013
Zn 0.500 0.354 0.529
Zn 0.501 0.162 0.993
As 0.999 0.532 0.697
As 0.750 0.280 0.953
As 0.003 0.026 0.206
As 0.000 0.457 0.301
As 0.246 0.710 0.043
As 0.500 0.534 0.698
As 0.249 0.278 0.953
As 0.499 0.454 0.301
Se 0.747 0.777 0.446
Se 0.750 0.718 0.050
Se 0.998 0.959 0.791
Se 0.749 0.202 0.550
Se 0.252 0.784 0.453
Se 0.502 0.965 0.800
Se 0.250 0.203 0.550
Se 0.499 0.019 0.199
Na has 6 As/Se at 2.98–3.14 Å; Zn has 3 or 4 As/Se at 2.41–2.83 Å.
Volume 21.18 Å³/atom. Energy +1.8 meV/atom.

S26, with 30 atoms in the cell that was calculated:
Cm; a 21.264, b 4.118, c 16.108, α 90.0, β 115.9, γ 90.0
Na 2a 0.082 0.000 0.498
Na 2a 0.249 0.000 0.998
Na 2a 0.080 0.500 0.999
Na 2a 0.415 0.500 0.995
Na 2a 0.914 0.500 0.498
Na 2a 0.248 0.500 0.497
Zn 2a 0.747 0.000 0.172
Zn 2a 0.737 0.500 0.304
Zn 2a 0.257 0.000 0.690
Zn 2a 0.250 0.500 0.833
Zn 2a 0.093 0.500 0.694
Zn 2a 0.914 0.000 0.323
Zn 2a 0.914 0.000 0.673
Zn 2a 0.904 0.500 0.804
Zn 2a 0.090 0.000 0.190
Zn 2a 0.084 0.500 0.336
Zn 2a 0.927 0.500 0.194
Zn 2a 0.082 0.000 0.825
As 2a 0.679 0.500 0.128
As 2a 0.317 0.000 0.865
As 2a 0.148 0.500 0.866
As 2a 0.846 0.500 0.628
As 2a 0.150 0.000 0.365
As 2a 0.981 0.500 0.366
Se 2a 0.814 0.000 0.363
Se 2a 0.178 0.500 0.627
Se 2a 0.850 0.000 0.132
Se 2a 0.981 0.000 0.863
Se 2a 0.011 0.500 0.126
Se 2a 0.016 0.000 0.631
Na has 6 As/Se at 2.99–3.08 Å; Zn has 3 or 4 As/Se at 2.42–2.81 Å.
Volume 21.15 Å³/atom. Energy +1.9 meV/atom.

S27, with 30 atoms in the cell that was calculated:
C2/m; a 21.265, b 4.118, c 16.160, α 90.0, β 116.2, γ 90.0
Na 4i 0.166 0.000 0.000
Na 2c 0.000 0.000 0.500
Na 4i 0.835 0.500 0.500
Na 2b 0.000 0.500 0.000
Zn 4i 0.118 0.500 0.694
Zn 4i 0.718 0.000 0.327
Zn 4i 0.944 0.000 0.663
Zn 4i 0.047 0.500 0.807
Zn 4i 0.784 0.000 0.174
Zn 4i 0.619 0.500 0.197
As 4i 0.179 0.000 0.369
As 4i 0.010 0.500 0.368
As 4i 0.178 0.500 0.869
Se 4i 0.156 0.000 0.634
Se 4i 0.655 0.000 0.134
Se 4i 0.011 0.000 0.872
Na has 6 As/Se at 3.01–3.09 Å; Zn has 3 or 4 As/Se at 2.42–2.79 Å.
Volume 21.16 Å³/atom. Energy +2.0 meV/atom.

S28, with 40 atoms in the cell that was calculated:
P1; a 8.223, b 10.139, c 10.153, α 88.6, β 90.0, γ 90.0
Na 0.994 0.011 0.509
Na 0.993 0.500 0.016
Na 0.741 0.762 0.753
Na 0.740 0.255 0.266
Na 0.491 0.010 0.510
Na 0.492 0.499 0.017
Na 0.245 0.764 0.752
Na 0.246 0.255 0.263
Zn 0.743 0.094 0.777
Zn 0.740 0.424 0.756
Zn 0.731 0.600 0.267
Zn 0.744 0.898 0.220
Zn 0.999 0.365 0.551
Zn 0.002 0.145 0.983
Zn 0.993 0.659 0.500
Zn 0.992 0.831 0.994
Zn 0.242 0.115 0.785
Zn 0.245 0.427 0.773
Zn 0.255 0.597 0.265
Zn 0.241 0.900 0.221
Zn 0.486 0.370 0.543
Zn 0.483 0.146 0.985
Zn 0.493 0.644 0.490
Zn 0.493 0.829 0.994
As 0.744 0.719 0.058
As 0.996 0.976 0.802
As 0.993 0.544 0.714
As 0.242 0.290 0.971
As 0.493 0.466 0.317
As 0.241 0.722 0.059
As 0.489 0.977 0.804
As 0.492 0.547 0.715
Se 0.744 0.227 0.564
Se 0.743 0.286 0.964
Se 0.990 0.045 0.216
Se 0.992 0.477 0.321
Se 0.743 0.794 0.454
Se 0.242 0.221 0.556
Se 0.495 0.042 0.216
Se 0.243 0.793 0.453
Na has 6 As/Se at 2.98–3.14 Å; Zn has 3 or 4 As/Se at 2.41–2.82 Å.
Volume 21.16 Å³/atom. Energy +2.0 meV/atom.

S29, with 30 atoms in the cell that was calculated:
P-1; a 8.202, b 8.295, c 10.877, α 111.8, β 101.0, γ 104.1
Na 2i 0.168 0.999 0.167
Na 1f 0.500 0.000 0.500
Na 2i 0.665 0.001 0.167
Na 1b 0.000 0.000 0.500
Zn 2i 0.745 0.388 0.074
Zn 2i 0.783 0.653 0.942
Zn 2i 0.386 0.352 0.725
Zn 2i 0.434 0.614 0.593
Zn 2i 0.069 0.349 0.392
Zn 2i 0.086 0.616 0.259
As 2i 0.858 0.740 0.191
As 2i 0.313 0.260 0.475
As 2i 0.971 0.262 0.143
Se 2i 0.644 0.269 0.810
Se 2i 0.522 0.734 0.857
Se 2i 0.190 0.731 0.523
Na has 6 As/Se at 2.99–3.07 Å; Zn has 4 As/Se at 2.43–2.78 Å.
Volume 21.10 Å³/atom. Energy +2.1 meV/atom.

The lowest state's formation energy from the elements is -0.700 eV per atom. It lies at -15.1 meV/atom against the lowest mixture of the competing phases that were tried. At 0 K in this potential, NaZn2AsSe is stable against decomposition into ZnSe, NaZn4As3 and Na4Zn3Se5. In this potential, at 100, 200, 300 and 450 K NaZn2AsSe would not split into Na4Zn3Se5, NaZn4As3 and ZnSe; at 600, 750 and 900 K it would not split into Na2ZnSe2, NaZn4As3 and ZnSe.
